# The orderings of KH2Pb2AuO4 on framework F2

The nominal charges in KH2Pb2AuO4 are K +1, H +1, Pb +2, Au +1 and O -2. This lists ways in which its elements can be arranged on one framework, each relaxed, atoms and cell together. These energies come from a learned interatomic potential, not from DFT, and are for static structures at zero pressure.

Framework F2 was taken from state S2. In its cell of 40 atoms, K and Au share sites, which gives 70 arrangements. With the shared sites taken as alike it has space group P21, and 4 symmetry operations map the cell on itself. Symmetry leaves 20 distinct ones, and all were relaxed. In 11 the atoms left the framework as they relaxed.

The mean cell, in Å and degrees: a 9.798, b 9.810, c 9.878, α 121.4, β 120.7, γ 61.0
Its other atoms, in fractional coordinates:
H 0.013 0.745 0.470
H 0.799 0.484 0.961
H 0.027 0.476 0.259
H 0.192 0.955 0.981
H 0.993 0.244 0.974
H 0.806 0.996 0.463
H 0.011 0.969 0.754
H 0.204 0.459 0.483
Pb 0.792 0.661 0.819
Pb 0.531 0.941 0.561
Pb 0.202 0.316 0.658
Pb 0.457 0.043 0.925
Pb 0.788 0.178 0.318
Pb 0.533 0.424 0.050
Pb 0.211 0.808 0.159
Pb 0.456 0.561 0.432
O 0.467 0.709 0.325
O 0.262 0.046 0.480
O 0.541 0.822 0.708
O 0.723 0.486 0.557
O 0.687 0.562 0.897
O 0.022 0.023 0.868
O 0.315 0.894 0.067
O 0.970 0.357 0.028
O 0.450 0.205 0.823
O 0.267 0.544 0.975
O 0.530 0.326 0.208
O 0.725 0.988 0.054
O 0.698 0.072 0.408
O 0.045 0.536 0.373
O 0.321 0.389 0.566
O 0.985 0.863 0.529
The shared sites:
1 0.138 0.950 0.530
2 0.326 0.667 0.789
3 0.678 0.794 0.177
4 0.841 0.050 0.941
5 0.151 0.418 0.027
6 0.325 0.169 0.292
7 0.684 0.292 0.668
8 0.837 0.578 0.440

Each line gives the elements on the shared sites in that order, the space group before relaxing if it isn't P1, the number of arrangements that symmetry makes the same as this one, the relaxed volume in Å³/atom, and the energy in meV per atom above the lowest state of KH2Pb2AuO4 that the search found. 

Au K Au K Au K K Au, ×4, 16.82, +46.5
Au Au Au K K K K Au, ×4, 17.20, +64.5, left the framework
K Au K Au K Au K Au, ×2, 17.79, +81.6, left the framework
K K Au Au K Au K Au, ×4, 16.42, +75.2, left the framework
Au K K Au K Au K Au, ×4, 16.56, +35.1
K K Au Au K K Au Au, ×2, 17.33, +59.8, left the framework
Au Au Au K K Au K K, ×4, 18.27, +89.5, left the framework
K Au Au K Au K K Au, ×4, 16.44, +62.7
Au K Au Au K K K Au, ×4, 16.40, +47.1
Au K Au K K K Au Au, ×4, 17.19, +71.1, left the framework
Au K Au K K Au K Au, ×4, 16.70, +65.6
K Au Au K K Au Au K, P21, ×1, 17.31, +104.8, left the framework
K Au Au K K K Au Au, ×4, 17.35, +79.7, left the framework
K Au Au K K Au K Au, ×4, 17.33, +81.8, left the framework
Au Au K K K Au K Au, ×4, 17.18, +73.8
Au K Au K K Au Au K, ×4, 17.48, +88.5, left the framework
K Au Au Au K K K Au, ×4, 16.40, +68.8, left the framework
K K Au Au Au K K Au, ×4, 16.57, +44.3
Au K Au Au K Au K K, ×4, 16.58, +56.5
Au K K Au Au K K Au, P21, ×1, 16.07, +0.1

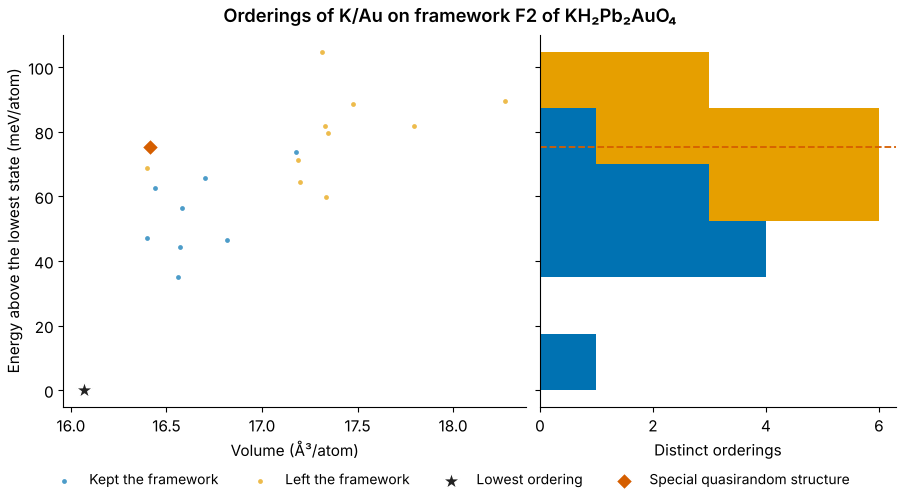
The 20 distinct orderings of K/Au in the 40-atom cell of framework F2 lie from +0.1 to +104.8 meV/atom once relaxed. The special quasirandom structure lies at +75.2. The mean over all arrangements is +65.6. In 11 the atoms left the framework.
